# Growing a film: the amorphous limit and substrates: Fr5Hg, polymorph S147

Fr5Hg is treated as an alloy, with no charges.

Five copies of S1, of 96 atoms each, were melted in the learned potential at 1600 K, which is superheated and no melting point, and held there for 4 ps. Each liquid was relaxed as it stood, and also cooled from 1200 to 320 K at 55 K/ps and then relaxed.

To melt it, the crystal was expanded and heated in steps. The slowest element's mean square displacement in each step, as the median of the five, and then in each held liquid over its second half:
```
1200 K  3.80 Å²
1600 K  7.22 Å²
in the liquids: 15.1 13.6 8.3 11.8 13.4 Å²
```

Energies in meV/atom at 0 K. Strongest Bragg peak (S1 has 0.71; above 0.5 not counted as a glass).
```
melt  quench   E - E(S1)  V/V(S1)  Bragg peak
   1  at once      +64.4     1.04        0.13
   2  at once      +75.4     1.01        0.21
   3  at once      +69.3     1.07        0.13
   4  at once      +70.4     1.05        0.15
   5  at once      +65.3     1.02        0.12
   1  cooled       +65.7     1.10        0.13
   2  cooled       +72.8     1.05        0.14
   3  cooled       +69.4     1.11        0.14
   4  cooled       +70.1     1.06        0.17
   5  cooled       +79.4     1.11        0.11
at once: 5 glasses, lowest +64.4, mean +69.0, standard deviation 4.4
cooled: 5 glasses, lowest +65.7, mean +71.5, standard deviation 5.1
```

The samples are small and were cooled in picoseconds, so a real amorphous film would lie lower, and the limit is an upper bound. The standard deviation is between melts, and leaves out the error of the potential. Only lattices were compared, with nothing calculated of the interface or of reactions at it. Matches in large cells often arise by chance.

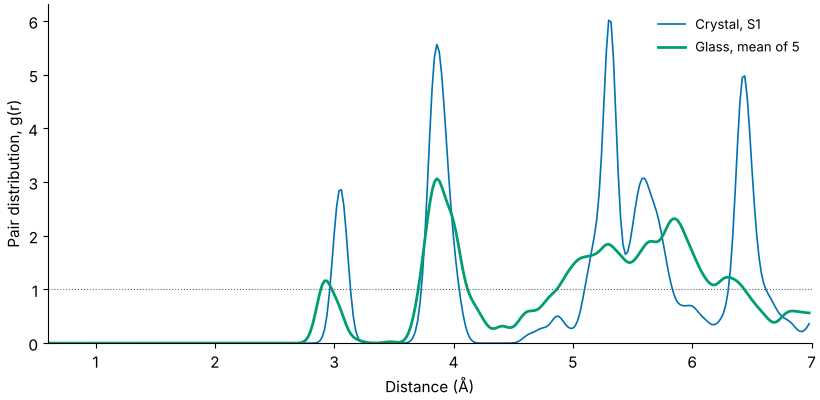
The pair distribution of all atoms in S1 and in the cooled glasses, broadened by 0.05 Å.

Each close polymorph's matches follow. Planes are indexed in the conventional cell on the first line, and a positive strain stretches the film.

```
S147: P1, a b c 5.272 9.519 44.633, angles 90.6 92.0 90.1, from DFT
substrate  face        film plane  cells, film:substrate  area (Å²)  film's strains (%)
Al2O3      (0 1 -1 2)  (0 0 1)                       1:2       48.6  -0.21 -2.94
AlN        (0 0 0 1)   (0 0 1)                       1:6       50.0  +1.90 -2.26
LaAlO3     (0 0 0 1)   (0 0 1)                       1:2       49.6  +1.51 -2.64
CaF2       (1 1 0)     (0 0 1)                       2:5      103.6  +2.67 +0.51
MgO        (1 1 1)     (0 0 1)                      2:13       98.7  +1.23 -2.90
substrates that match: 5 of 29
```

```
S95: P1, a b c 5.208 9.555 45.157, angles 85.4 89.1 88.6, from DFT
substrate  face        film plane  cells, film:substrate  area (Å²)  film's strains (%)
Al2O3      (0 1 -1 2)  (0 0 1)                       1:2       48.6  +0.22 -2.50
substrates that match: 1 of 29
```

```
S188: P1, a b c 5.205 9.590 45.142, angles 86.4 87.3 89.0, from DFT
substrate  face        film plane  cells, film:substrate  area (Å²)  film's strains (%)
Al2O3      (0 1 -1 2)  (0 0 1)                       1:2       48.6  -0.38 -2.24
substrates that match: 1 of 29
```

```
S142: P1, a b c 5.253 9.576 44.801, angles 90.0 88.0 89.2, from DFT
substrate  face        film plane  cells, film:substrate  area (Å²)  film's strains (%)
Al2O3      (0 1 -1 2)  (0 0 1)                       1:2       48.6  -0.56 -2.81
AlN        (0 0 0 1)   (0 0 1)                       1:6       50.0  +2.37 -2.93
substrates that match: 2 of 29
```

```
S6: P1, a b c 5.283 10.058 42.619, angles 94.9 90.5 100.8, from DFT
substrate  face        film plane  cells, film:substrate  area (Å²)  film's strains (%)
BaF2       (1 1 0)     (0 0 1)                       2:4      107.5  +2.21 +0.77
substrates that match: 1 of 29
```

```
S14: P1, a b c 5.151 20.501 43.356, angles 86.4 86.8 84.1, from DFT
substrate  face        film plane  cells, film:substrate  area (Å²)  film's strains (%)
Al2O3      (1 1 -2 0)  (0 0 1)                       1:3      106.6  +2.18 -0.65
substrates that match: 1 of 29
```

```
S25: P1, a b c 5.154 20.791 45.872, angles 89.9 88.8 84.2, from DFT
substrate  face        film plane  cells, film:substrate  area (Å²)  film's strains (%)
Al2O3      (1 1 -2 0)  (0 0 1)                       1:3      106.6  +0.74 -0.72
substrates that match: 1 of 29
```

```
S9: P1, a b c 5.160 19.356 46.925, angles 79.6 88.7 88.9, from DFT
substrate  face        film plane  cells, film:substrate  area (Å²)  film's strains (%)
Al2O3      (0 1 -1 2)  (0 0 1)                       1:4       97.2  -0.25 -2.41
substrates that match: 1 of 29
```

```
S3: P1, a b c 5.180 20.729 43.538, angles 87.2 88.9 84.0, from DFT
substrate  face        film plane  cells, film:substrate  area (Å²)  film's strains (%)
Al2O3      (1 1 -2 0)  (0 0 1)                       1:3      106.6  +1.07 -1.20
substrates that match: 1 of 29
```

```
S5: P1, a b c 5.176 19.412 46.789, angles 78.1 88.5 89.1, from DFT
substrate  face        film plane  cells, film:substrate  area (Å²)  film's strains (%)
Al2O3      (0 1 -1 2)  (0 0 1)                       1:4       97.2  -0.69 -2.55
substrates that match: 1 of 29
```

```
S7: P1, a b c 5.240 20.612 45.256, angles 88.7 87.5 82.7, from DFT
substrate  face        film plane  cells, film:substrate  area (Å²)  film's strains (%)
SiC        (0 0 0 1)   (0 0 1)                      1:13      106.4  +1.60 -2.28
AlN        (0 0 0 1)   (0 0 1)                      1:13      108.3  +2.51 -1.41
Al2O3      (1 1 -2 0)  (0 0 1)                       1:3      106.6  +2.14 -2.57
substrates that match: 3 of 29
```

```
S8: P1, a b c 5.249 20.379 44.147, angles 87.1 88.7 84.1, from DFT
substrate  face        film plane  cells, film:substrate  area (Å²)  film's strains (%)
SiC        (0 0 0 1)   (0 0 1)                      1:13      106.4  +1.95 -1.93
Al2O3      (1 1 -2 0)  (0 0 1)                       1:3      106.6  +2.80 -2.52
AlN        (0 0 0 1)   (0 0 1)                      1:13      108.3  +2.86 -1.05
substrates that match: 3 of 29
```

Those substrates' conventional cells, in Å, as relaxed in r²SCAN+rVV10:
```
Al2O3    R-3c      4.750 4.750 12.962
AlN      P6_3mc    3.101 3.101 4.969
LaAlO3   R-3c      5.351 5.351 13.075
CaF2     Fm-3m     5.413 5.413 5.413
MgO      Fm-3m     4.187 4.187 4.187
BaF2     Fm-3m     6.166 6.166 6.166
SiC      P6_3mc    3.074 3.074 10.063
```
